# The melt: density, structure, diffusion, conductivity and viscosity: K2AgPb3AuO6, polymorph F3

The nominal charges in K2AgPb3AuO6 are K +1, Ag +1, Pb +2, Au +3 and O -2.

Classical molecular dynamics of the melt in a learned interatomic potential, with diffusion from mean squared displacements and viscosity from the Green–Kubo relation. A melt has no memory of a polymorph, so this holds for the composition. The box holds 312 atoms for 82 ps, so the melt cannot part into two liquids or lose a gas as a real one might, and diffusion in so small a box is somewhat too slow. The nuclei are classical, and the potential has no explicit electrons.

A box of 312 atoms was melted at 1880 K and drawn out into a cube. Copies were run at 1.05, 1.2 and 1.35 times 1360 K, from which a slab of polymorph F3 showed signs of melting beside its melt in the runs on the crystal. The melting point may lie well below that. Each settled for 12 ps and was measured for 20 ps at zero pressure, and then ran for 50 ps at its mean volume with a weak thermostat. The time step was 2 fs.

A run is left out if it swelled to over 2.5 times the volume of the crystal at rest, as when something boils off, or if its volume drifted steadily by over 6% from the first three tenths of the measured stretch to the last three. So is any run hotter than one that swelled.

| T (K) | Volume over the crystal's | Drift (%) | Kept |
| --- | --- | --- | --- |
| 1430 | 1.28 ± 0.03 | -3.0 | yes |
| 1630 | 1.30 ± 0.01 | 1.4 | yes |
| 1840 | 1.37 ± 0.02 | 3.3 | yes |

At 1430 and 1840 K the volume still changed by over 3%, so the values there are rough.

## Density and heat capacity

The enthalpy is measured from the crystal at rest, whose volume is 18.01 Å³ per atom. Errors are from five blocks, and are doubled, since a melt's blocks are correlated. The density is 1.66054 × 84.663/V, where 84.663 is the mean atomic mass.

| T set (K) | T found (K) | Enthalpy (meV/atom) | V (Å³/atom) | Density (g/cm³) |
| --- | --- | --- | --- | --- |
| 1430 | 1452 | 559.6 ± 12.7 | 23.02 ± 0.47 | 6.106 ± 0.124 |
| 1630 | 1633 | 628.5 ± 6.6 | 23.47 ± 0.21 | 5.991 ± 0.054 |
| 1840 | 1822 | 710.5 ± 10.5 | 24.65 ± 0.35 | 5.704 ± 0.081 |

A melt that is still settling, or boiling, shows a drift. These are successive tenths of each measured stretch, as the enthalpy and V.

| Tenth | 1430 K | 1630 K | 1840 K |
| --- | --- | --- | --- |
| 1 | 561.2, 22.72 | 625.2, 22.97 | 703.2, 24.19 |
| 2 | 556.3, 23.22 | 613.6, 23.18 | 719.0, 23.97 |
| 3 | 570.0, 23.92 | 638.4, 23.63 | 708.6, 24.44 |
| 4 | 581.8, 23.74 | 635.9, 23.58 | 705.8, 24.49 |
| 5 | 571.1, 23.22 | 624.4, 23.54 | 688.8, 24.65 |
| 6 | 573.0, 23.12 | 633.3, 23.50 | 710.2, 25.09 |
| 7 | 559.8, 22.53 | 625.8, 23.47 | 693.7, 24.65 |
| 8 | 535.7, 22.45 | 620.0, 23.41 | 715.4, 24.79 |
| 9 | 541.3, 22.60 | 635.8, 23.62 | 724.7, 24.51 |
| 10 | 546.2, 22.71 | 632.3, 23.76 | 735.7, 25.68 |

A straight line's slope is Σ (T − T̄) y / Σ (T − T̄)², with the temperatures found, and its error is from the points' errors or their scatter, whichever is larger. With y = ln V the expansion is 12.64/68461 = 185 ± 67 × 10⁻⁶/K, and with y the enthalpy the heat capacity is 27930/68461 = 0.4080 meV/K per atom, or 4.73 ± 0.52 k.

## Structure

g(r) is the density of one element's atoms at a distance r from another's, over their mean density. It was gathered in steps of 0.05 Å, and is printed in steps of 0.1 Å from the first that isn't empty.

At 1430 K:

| r (Å) | O–O | O–K | O–Ag | O–Au | O–Pb | K–K | K–Ag | K–Au | K–Pb | Ag–Ag | Ag–Au | Ag–Pb | Au–Au | Au–Pb | Pb–Pb |
| --- | --- | --- | --- | --- | --- | --- | --- | --- | --- | --- | --- | --- | --- | --- | --- |
| 1.15 | 0.02 | 0 | 0 | 0 | 0 | 0 | 0 | 0 | 0 | 0 | 0 | 0 | 0 | 0 | 0 |
| 1.25 | 0.08 | 0 | 0 | 0 | 0 | 0 | 0 | 0 | 0 | 0 | 0 | 0 | 0 | 0 | 0 |
| 1.35 | 0.15 | 0 | 0 | 0 | 0 | 0 | 0 | 0 | 0 | 0 | 0 | 0 | 0 | 0 | 0 |
| 1.45 | 0.04 | 0 | 0 | 0 | 0 | 0 | 0 | 0 | 0 | 0 | 0 | 0 | 0 | 0 | 0 |
| 1.55 | 0.01 | 0 | 0 | 0 | 0 | 0 | 0 | 0 | 0 | 0 | 0 | 0 | 0 | 0 | 0 |
| 1.65 | 0 | 0 | 0 | 0 | 0 | 0 | 0 | 0 | 0 | 0 | 0 | 0 | 0 | 0 | 0 |
| 1.75 | 0 | 0 | 0 | 0.06 | 0 | 0 | 0 | 0 | 0 | 0 | 0 | 0 | 0 | 0 | 0 |
| 1.85 | 0 | 0 | 0.10 | 1.72 | 0.19 | 0 | 0 | 0 | 0 | 0 | 0 | 0 | 0 | 0 | 0 |
| 1.95 | 0 | 0 | 1.29 | 6.40 | 2.17 | 0 | 0 | 0 | 0 | 0 | 0 | 0 | 0 | 0 | 0 |
| 2.05 | 0 | 0.01 | 2.77 | 6.59 | 5.61 | 0 | 0 | 0 | 0 | 0 | 0 | 0 | 0 | 0 | 0 |
| 2.15 | 0 | 0.10 | 3.59 | 3.34 | 6.71 | 0 | 0 | 0 | 0 | 0 | 0 | 0 | 0 | 0 | 0 |
| 2.25 | 0 | 0.43 | 3.26 | 1.06 | 5.15 | 0 | 0 | 0 | 0 | 0 | 0 | 0 | 0 | 0 | 0 |
| 2.35 | 0.02 | 1.21 | 2.28 | 0.33 | 3.40 | 0 | 0 | 0 | 0 | 0.09 | 0.06 | 0 | 0 | 0 | 0 |
| 2.45 | 0.08 | 1.87 | 1.74 | 0.16 | 1.97 | 0 | 0.01 | 0 | 0 | 0.44 | 0.46 | 0.04 | 0.13 | 0.03 | 0 |
| 2.55 | 0.23 | 2.27 | 1.33 | 0.09 | 1.23 | 0.01 | 0.03 | 0.04 | 0 | 1.05 | 1.41 | 0.15 | 0.37 | 0.09 | 0 |
| 2.65 | 0.49 | 2.48 | 0.99 | 0.11 | 0.84 | 0.04 | 0.09 | 0.04 | 0 | 2.03 | 2.81 | 0.40 | 1.15 | 0.21 | 0 |
| 2.75 | 0.80 | 2.33 | 0.89 | 0.17 | 0.62 | 0.14 | 0.20 | 0.27 | 0.01 | 2.62 | 3.33 | 0.83 | 1.51 | 0.49 | 0.01 |
| 2.85 | 1.11 | 2.07 | 0.77 | 0.17 | 0.50 | 0.18 | 0.42 | 0.50 | 0.06 | 2.68 | 3.40 | 1.01 | 1.84 | 0.78 | 0.03 |
| 2.95 | 1.38 | 1.75 | 0.66 | 0.22 | 0.44 | 0.34 | 0.74 | 1.06 | 0.15 | 2.50 | 2.87 | 1.35 | 1.95 | 1.04 | 0.13 |
| 3.05 | 1.60 | 1.49 | 0.65 | 0.32 | 0.40 | 0.52 | 0.93 | 1.55 | 0.36 | 2.28 | 2.75 | 1.89 | 1.52 | 1.52 | 0.33 |
| 3.15 | 1.65 | 1.24 | 0.66 | 0.39 | 0.40 | 0.56 | 1.05 | 1.87 | 0.62 | 2.21 | 2.20 | 1.99 | 1.68 | 1.68 | 0.74 |
| 3.25 | 1.76 | 1.14 | 0.69 | 0.41 | 0.39 | 0.78 | 1.18 | 2.06 | 0.99 | 1.82 | 1.74 | 2.32 | 1.56 | 1.80 | 1.25 |
| 3.35 | 1.63 | 1.00 | 0.69 | 0.56 | 0.43 | 0.95 | 1.26 | 2.20 | 1.37 | 1.61 | 1.66 | 2.22 | 1.33 | 1.94 | 1.68 |
| 3.45 | 1.55 | 0.89 | 0.74 | 0.61 | 0.42 | 1.08 | 1.46 | 2.12 | 1.63 | 1.67 | 1.41 | 2.09 | 1.07 | 1.92 | 2.10 |
| 3.55 | 1.37 | 0.83 | 0.78 | 0.65 | 0.45 | 1.15 | 1.43 | 2.13 | 1.90 | 1.24 | 1.12 | 2.09 | 1.09 | 1.85 | 2.02 |
| 3.65 | 1.21 | 0.75 | 0.78 | 0.68 | 0.47 | 1.25 | 1.39 | 1.94 | 1.99 | 1.26 | 1.15 | 1.90 | 0.73 | 1.67 | 2.08 |
| 3.75 | 1.14 | 0.73 | 0.82 | 0.74 | 0.54 | 1.39 | 1.18 | 1.63 | 2.02 | 1.03 | 0.86 | 1.77 | 0.71 | 1.57 | 1.95 |
| 3.85 | 1.13 | 0.71 | 0.84 | 0.84 | 0.56 | 1.37 | 1.17 | 1.55 | 1.98 | 1.14 | 0.94 | 1.54 | 0.68 | 1.35 | 1.85 |
| 3.95 | 1.14 | 0.72 | 0.90 | 0.87 | 0.61 | 1.45 | 1.12 | 1.51 | 1.90 | 1.00 | 0.84 | 1.35 | 0.72 | 1.08 | 1.75 |
| 4.05 | 1.12 | 0.74 | 0.94 | 0.90 | 0.65 | 1.40 | 1.06 | 1.36 | 1.87 | 0.89 | 0.76 | 1.18 | 0.60 | 0.95 | 1.56 |
| 4.15 | 1.00 | 0.71 | 0.94 | 0.96 | 0.74 | 1.41 | 1.04 | 1.34 | 1.71 | 0.96 | 0.76 | 1.17 | 0.54 | 0.89 | 1.39 |
| 4.25 | 0.92 | 0.79 | 1.03 | 1.05 | 0.78 | 1.40 | 0.91 | 1.21 | 1.59 | 0.93 | 0.61 | 1.01 | 0.68 | 0.72 | 1.20 |
| 4.35 | 0.89 | 0.83 | 1.01 | 1.09 | 0.85 | 1.25 | 0.91 | 1.14 | 1.42 | 0.85 | 0.65 | 0.97 | 0.62 | 0.65 | 1.04 |
| 4.45 | 0.81 | 0.82 | 1.07 | 1.17 | 0.92 | 1.11 | 0.88 | 1.07 | 1.34 | 0.71 | 0.63 | 0.84 | 0.73 | 0.64 | 0.88 |
| 4.55 | 0.80 | 0.88 | 1.09 | 1.17 | 1.01 | 1.17 | 0.83 | 0.98 | 1.23 | 0.75 | 0.65 | 0.78 | 0.79 | 0.58 | 0.78 |
| 4.65 | 0.82 | 0.89 | 1.16 | 1.26 | 1.09 | 1.12 | 0.86 | 0.93 | 1.09 | 0.81 | 0.67 | 0.75 | 0.79 | 0.61 | 0.75 |
| 4.75 | 0.83 | 0.96 | 1.21 | 1.26 | 1.14 | 1.00 | 0.81 | 0.89 | 1.00 | 0.85 | 0.74 | 0.76 | 0.97 | 0.61 | 0.62 |
| 4.85 | 0.80 | 1.01 | 1.24 | 1.25 | 1.20 | 0.97 | 0.84 | 0.79 | 0.95 | 0.94 | 0.76 | 0.72 | 0.82 | 0.62 | 0.62 |
| 4.95 | 0.85 | 1.04 | 1.21 | 1.18 | 1.23 | 0.91 | 0.78 | 0.77 | 0.85 | 0.88 | 0.81 | 0.76 | 0.99 | 0.68 | 0.60 |
| 5.05 | 0.86 | 1.07 | 1.25 | 1.21 | 1.25 | 0.89 | 0.78 | 0.75 | 0.79 | 0.70 | 0.70 | 0.79 | 0.92 | 0.74 | 0.61 |
| 5.15 | 0.88 | 1.13 | 1.16 | 1.14 | 1.26 | 0.87 | 0.84 | 0.71 | 0.79 | 0.84 | 0.80 | 0.79 | 0.99 | 0.76 | 0.61 |
| 5.25 | 0.89 | 1.18 | 1.15 | 1.12 | 1.24 | 0.82 | 0.85 | 0.64 | 0.71 | 0.86 | 0.85 | 0.80 | 1.04 | 0.77 | 0.60 |
| 5.35 | 0.91 | 1.22 | 1.14 | 1.05 | 1.22 | 0.83 | 0.90 | 0.73 | 0.70 | 0.93 | 0.86 | 0.76 | 0.99 | 0.88 | 0.63 |
| 5.45 | 0.93 | 1.21 | 1.07 | 1.04 | 1.14 | 0.84 | 0.78 | 0.73 | 0.70 | 1.17 | 0.94 | 0.80 | 1.12 | 0.93 | 0.69 |
| 5.55 | 0.96 | 1.18 | 1.03 | 1.03 | 1.14 | 0.79 | 0.85 | 0.76 | 0.69 | 1.02 | 0.99 | 0.92 | 1.07 | 0.94 | 0.66 |
| 5.65 | 0.97 | 1.17 | 1.00 | 0.98 | 1.10 | 0.78 | 0.90 | 0.82 | 0.73 | 0.99 | 1.09 | 0.95 | 1.14 | 1.01 | 0.75 |
| 5.75 | 0.99 | 1.16 | 0.96 | 0.98 | 1.06 | 0.80 | 0.87 | 0.83 | 0.73 | 1.01 | 1.00 | 1.00 | 1.10 | 1.04 | 0.82 |
| 5.85 | 1.03 | 1.12 | 0.94 | 0.95 | 1.03 | 0.94 | 0.93 | 0.82 | 0.75 | 1.10 | 1.03 | 1.01 | 1.04 | 1.10 | 0.84 |
| 5.95 | 1.02 | 1.08 | 0.94 | 0.92 | 1.00 | 0.92 | 1.06 | 0.90 | 0.78 | 1.07 | 1.10 | 1.05 | 0.94 | 1.08 | 0.91 |

At 1630 K:

| r (Å) | O–O | O–K | O–Ag | O–Au | O–Pb | K–K | K–Ag | K–Au | K–Pb | Ag–Ag | Ag–Au | Ag–Pb | Au–Au | Au–Pb | Pb–Pb |
| --- | --- | --- | --- | --- | --- | --- | --- | --- | --- | --- | --- | --- | --- | --- | --- |
| 1.15 | 0.07 | 0 | 0 | 0 | 0 | 0 | 0 | 0 | 0 | 0 | 0 | 0 | 0 | 0 | 0 |
| 1.25 | 0.31 | 0 | 0 | 0 | 0 | 0 | 0 | 0 | 0 | 0 | 0 | 0 | 0 | 0 | 0 |
| 1.35 | 0.40 | 0 | 0 | 0 | 0 | 0 | 0 | 0 | 0 | 0 | 0 | 0 | 0 | 0 | 0 |
| 1.45 | 0.23 | 0 | 0 | 0 | 0 | 0 | 0 | 0 | 0 | 0 | 0 | 0 | 0 | 0 | 0 |
| 1.55 | 0.06 | 0 | 0 | 0 | 0 | 0 | 0 | 0 | 0 | 0 | 0 | 0 | 0 | 0 | 0 |
| 1.65 | 0.03 | 0 | 0 | 0 | 0 | 0 | 0 | 0 | 0 | 0 | 0 | 0 | 0 | 0 | 0 |
| 1.75 | 0 | 0 | 0 | 0.13 | 0.01 | 0 | 0 | 0 | 0 | 0 | 0 | 0 | 0 | 0 | 0 |
| 1.85 | 0 | 0 | 0.17 | 2.01 | 0.25 | 0 | 0 | 0 | 0 | 0 | 0 | 0 | 0 | 0 | 0 |
| 1.95 | 0 | 0 | 1.20 | 6.38 | 1.91 | 0 | 0 | 0 | 0 | 0 | 0 | 0 | 0 | 0 | 0 |
| 2.05 | 0 | 0.02 | 2.86 | 6.43 | 5.18 | 0 | 0 | 0 | 0 | 0 | 0 | 0 | 0 | 0 | 0 |
| 2.15 | 0 | 0.15 | 3.66 | 3.28 | 6.23 | 0 | 0 | 0 | 0 | 0 | 0 | 0 | 0 | 0 | 0 |
| 2.25 | 0.02 | 0.49 | 3.07 | 1.32 | 4.94 | 0 | 0.01 | 0 | 0 | 0 | 0 | 0 | 0 | 0 | 0 |
| 2.35 | 0.04 | 1.22 | 2.30 | 0.48 | 3.27 | 0 | 0 | 0 | 0 | 0.06 | 0.14 | 0 | 0.09 | 0 | 0 |
| 2.45 | 0.09 | 1.85 | 1.81 | 0.19 | 2.07 | 0 | 0.01 | 0.01 | 0 | 0.43 | 0.43 | 0.04 | 0.03 | 0.07 | 0 |
| 2.55 | 0.28 | 2.37 | 1.38 | 0.13 | 1.34 | 0.02 | 0.02 | 0.02 | 0 | 1.14 | 1.45 | 0.19 | 0.76 | 0.14 | 0 |
| 2.65 | 0.49 | 2.39 | 1.09 | 0.18 | 0.98 | 0.04 | 0.14 | 0.14 | 0.01 | 2.30 | 2.73 | 0.43 | 1.15 | 0.26 | 0 |
| 2.75 | 0.79 | 2.19 | 0.90 | 0.17 | 0.70 | 0.13 | 0.28 | 0.38 | 0.02 | 2.40 | 2.79 | 0.82 | 1.13 | 0.55 | 0 |
| 2.85 | 1.04 | 1.97 | 0.79 | 0.27 | 0.60 | 0.22 | 0.39 | 0.65 | 0.06 | 2.68 | 3.21 | 1.17 | 1.60 | 0.72 | 0.06 |
| 2.95 | 1.28 | 1.73 | 0.73 | 0.27 | 0.51 | 0.33 | 0.70 | 1.13 | 0.19 | 2.81 | 2.91 | 1.55 | 1.77 | 1.21 | 0.14 |
| 3.05 | 1.46 | 1.48 | 0.69 | 0.31 | 0.47 | 0.47 | 0.95 | 1.49 | 0.40 | 2.68 | 2.76 | 1.70 | 1.22 | 1.45 | 0.45 |
| 3.15 | 1.53 | 1.30 | 0.70 | 0.42 | 0.47 | 0.66 | 1.10 | 1.93 | 0.66 | 2.51 | 2.13 | 1.79 | 1.35 | 1.68 | 0.83 |
| 3.25 | 1.59 | 1.16 | 0.67 | 0.47 | 0.45 | 0.83 | 1.22 | 2.10 | 1.03 | 2.01 | 1.83 | 2.01 | 1.35 | 1.80 | 1.25 |
| 3.35 | 1.49 | 1.00 | 0.70 | 0.54 | 0.46 | 1.02 | 1.40 | 2.08 | 1.40 | 1.73 | 1.76 | 1.97 | 1.08 | 1.78 | 1.73 |
| 3.45 | 1.42 | 0.90 | 0.75 | 0.54 | 0.47 | 1.14 | 1.39 | 2.10 | 1.59 | 1.74 | 1.47 | 2.06 | 0.80 | 1.80 | 1.91 |
| 3.55 | 1.35 | 0.86 | 0.78 | 0.65 | 0.51 | 1.09 | 1.41 | 1.95 | 1.75 | 1.48 | 1.33 | 2.12 | 0.78 | 1.67 | 2.04 |
| 3.65 | 1.21 | 0.80 | 0.77 | 0.72 | 0.50 | 1.24 | 1.39 | 1.89 | 2.01 | 1.53 | 1.33 | 1.81 | 0.69 | 1.70 | 2.11 |
| 3.75 | 1.16 | 0.79 | 0.78 | 0.75 | 0.56 | 1.16 | 1.29 | 1.91 | 1.90 | 1.17 | 0.95 | 1.65 | 0.63 | 1.51 | 2.00 |
| 3.85 | 1.12 | 0.73 | 0.87 | 0.84 | 0.59 | 1.31 | 1.20 | 1.54 | 1.96 | 1.29 | 0.94 | 1.52 | 0.59 | 1.35 | 1.86 |
| 3.95 | 1.13 | 0.75 | 0.86 | 0.91 | 0.65 | 1.24 | 1.19 | 1.59 | 1.90 | 1.10 | 1.00 | 1.41 | 0.58 | 1.10 | 1.76 |
| 4.05 | 1.16 | 0.74 | 0.94 | 0.93 | 0.69 | 1.21 | 1.01 | 1.41 | 1.79 | 1.44 | 0.77 | 1.27 | 0.63 | 0.96 | 1.59 |
| 4.15 | 1.05 | 0.75 | 0.91 | 0.94 | 0.72 | 1.20 | 1.04 | 1.31 | 1.71 | 0.99 | 0.80 | 1.03 | 0.47 | 0.94 | 1.44 |
| 4.25 | 0.96 | 0.78 | 0.99 | 0.99 | 0.78 | 1.14 | 1.04 | 1.19 | 1.50 | 0.90 | 0.75 | 0.95 | 0.57 | 0.78 | 1.18 |
| 4.35 | 0.89 | 0.79 | 1.01 | 1.09 | 0.84 | 1.20 | 0.84 | 1.14 | 1.42 | 0.81 | 0.69 | 0.91 | 0.58 | 0.72 | 1.06 |
| 4.45 | 0.88 | 0.83 | 1.08 | 1.17 | 0.93 | 1.08 | 0.90 | 1.13 | 1.33 | 1.03 | 0.74 | 0.82 | 0.60 | 0.66 | 0.99 |
| 4.55 | 0.83 | 0.87 | 1.08 | 1.15 | 0.98 | 1.05 | 0.80 | 0.97 | 1.18 | 0.89 | 0.72 | 0.86 | 0.56 | 0.65 | 0.87 |
| 4.65 | 0.83 | 0.89 | 1.18 | 1.21 | 1.06 | 1.01 | 0.78 | 0.90 | 1.17 | 0.90 | 0.80 | 0.82 | 0.55 | 0.65 | 0.72 |
| 4.75 | 0.86 | 0.93 | 1.18 | 1.25 | 1.12 | 1.02 | 0.87 | 0.80 | 1.01 | 0.85 | 0.79 | 0.78 | 0.75 | 0.68 | 0.72 |
| 4.85 | 0.87 | 0.98 | 1.21 | 1.19 | 1.15 | 0.94 | 0.80 | 0.83 | 0.92 | 0.92 | 0.71 | 0.77 | 0.83 | 0.64 | 0.62 |
| 4.95 | 0.90 | 1.02 | 1.16 | 1.17 | 1.21 | 0.82 | 0.84 | 0.79 | 0.90 | 0.85 | 0.92 | 0.73 | 0.75 | 0.77 | 0.65 |
| 5.05 | 0.87 | 1.05 | 1.16 | 1.25 | 1.21 | 0.91 | 0.77 | 0.72 | 0.82 | 0.82 | 0.84 | 0.72 | 0.82 | 0.71 | 0.60 |
| 5.15 | 0.91 | 1.15 | 1.21 | 1.19 | 1.21 | 0.86 | 0.83 | 0.73 | 0.79 | 0.97 | 0.91 | 0.72 | 0.92 | 0.76 | 0.65 |
| 5.25 | 0.92 | 1.16 | 1.09 | 1.12 | 1.20 | 0.91 | 0.76 | 0.74 | 0.79 | 1.03 | 0.94 | 0.82 | 0.83 | 0.77 | 0.65 |
| 5.35 | 0.92 | 1.15 | 1.10 | 1.08 | 1.20 | 0.85 | 0.79 | 0.76 | 0.75 | 1.04 | 0.94 | 0.78 | 0.90 | 0.82 | 0.64 |
| 5.45 | 0.96 | 1.20 | 1.09 | 1.07 | 1.17 | 0.86 | 0.80 | 0.78 | 0.72 | 1.28 | 0.95 | 0.82 | 0.92 | 0.84 | 0.70 |
| 5.55 | 0.97 | 1.18 | 1.04 | 1.00 | 1.13 | 0.84 | 0.82 | 0.82 | 0.75 | 0.97 | 1.02 | 0.84 | 1.03 | 0.95 | 0.70 |
| 5.65 | 0.97 | 1.18 | 1.00 | 1.01 | 1.08 | 0.88 | 0.90 | 0.81 | 0.77 | 1.12 | 1.10 | 0.92 | 1.04 | 0.95 | 0.74 |
| 5.75 | 1.00 | 1.13 | 1.00 | 0.97 | 1.09 | 0.87 | 0.95 | 0.81 | 0.76 | 1.06 | 1.04 | 0.92 | 1.09 | 1.04 | 0.79 |
| 5.85 | 1.02 | 1.11 | 0.99 | 0.97 | 1.03 | 0.91 | 0.94 | 0.89 | 0.80 | 1.06 | 1.08 | 0.99 | 1.09 | 1.12 | 0.84 |
| 5.95 | 1.00 | 1.10 | 0.94 | 0.96 | 1.02 | 0.91 | 0.97 | 0.91 | 0.85 | 1.25 | 1.08 | 1.01 | 1.04 | 1.07 | 0.89 |

At 1840 K:

| r (Å) | O–O | O–K | O–Ag | O–Au | O–Pb | K–K | K–Ag | K–Au | K–Pb | Ag–Ag | Ag–Au | Ag–Pb | Au–Au | Au–Pb | Pb–Pb |
| --- | --- | --- | --- | --- | --- | --- | --- | --- | --- | --- | --- | --- | --- | --- | --- |
| 1.15 | 0.14 | 0 | 0 | 0 | 0 | 0 | 0 | 0 | 0 | 0 | 0 | 0 | 0 | 0 | 0 |
| 1.25 | 0.51 | 0 | 0 | 0 | 0 | 0 | 0 | 0 | 0 | 0 | 0 | 0 | 0 | 0 | 0 |
| 1.35 | 0.84 | 0 | 0 | 0 | 0 | 0 | 0 | 0 | 0 | 0 | 0 | 0 | 0 | 0 | 0 |
| 1.45 | 0.41 | 0 | 0 | 0 | 0 | 0 | 0 | 0 | 0 | 0 | 0 | 0 | 0 | 0 | 0 |
| 1.55 | 0.11 | 0 | 0 | 0 | 0 | 0 | 0 | 0 | 0 | 0 | 0 | 0 | 0 | 0 | 0 |
| 1.65 | 0.06 | 0 | 0 | 0 | 0 | 0 | 0 | 0 | 0 | 0 | 0 | 0 | 0 | 0 | 0 |
| 1.75 | 0.02 | 0 | 0.03 | 0.23 | 0.01 | 0 | 0 | 0 | 0 | 0 | 0 | 0 | 0 | 0 | 0 |
| 1.85 | 0.01 | 0 | 0.33 | 2.29 | 0.31 | 0 | 0 | 0 | 0 | 0 | 0 | 0 | 0 | 0 | 0 |
| 1.95 | 0 | 0 | 1.66 | 5.73 | 1.99 | 0 | 0 | 0 | 0 | 0 | 0 | 0 | 0 | 0 | 0 |
| 2.05 | 0 | 0.04 | 3.02 | 5.90 | 4.90 | 0 | 0 | 0 | 0 | 0 | 0 | 0 | 0 | 0 | 0 |
| 2.15 | 0.01 | 0.22 | 3.56 | 3.38 | 5.80 | 0 | 0 | 0 | 0 | 0 | 0 | 0 | 0 | 0 | 0 |
| 2.25 | 0.01 | 0.60 | 3.05 | 1.53 | 4.79 | 0 | 0 | 0 | 0 | 0.07 | 0.02 | 0 | 0 | 0 | 0 |
| 2.35 | 0.05 | 1.31 | 2.31 | 0.67 | 3.29 | 0 | 0 | 0 | 0 | 0.12 | 0.11 | 0.02 | 0.06 | 0.02 | 0 |
| 2.45 | 0.13 | 1.96 | 1.86 | 0.31 | 2.09 | 0 | 0.01 | 0.01 | 0 | 0.62 | 0.55 | 0.13 | 0.28 | 0.07 | 0 |
| 2.55 | 0.25 | 2.29 | 1.37 | 0.22 | 1.41 | 0.01 | 0.05 | 0.04 | 0 | 1.09 | 1.44 | 0.30 | 1.18 | 0.27 | 0 |
| 2.65 | 0.45 | 2.26 | 1.10 | 0.21 | 1.04 | 0.11 | 0.17 | 0.19 | 0 | 1.91 | 2.31 | 0.55 | 1.23 | 0.46 | 0 |
| 2.75 | 0.70 | 2.08 | 0.87 | 0.25 | 0.76 | 0.16 | 0.30 | 0.39 | 0.04 | 2.45 | 2.73 | 0.98 | 1.94 | 0.77 | 0.01 |
| 2.85 | 0.94 | 1.90 | 0.83 | 0.30 | 0.65 | 0.22 | 0.52 | 0.79 | 0.09 | 2.86 | 3.00 | 1.28 | 1.57 | 1.12 | 0.05 |
| 2.95 | 1.17 | 1.69 | 0.71 | 0.34 | 0.56 | 0.43 | 0.81 | 1.02 | 0.20 | 2.26 | 2.80 | 1.55 | 1.82 | 1.28 | 0.19 |
| 3.05 | 1.32 | 1.49 | 0.71 | 0.41 | 0.55 | 0.48 | 0.95 | 1.41 | 0.43 | 2.15 | 2.18 | 1.76 | 1.68 | 1.53 | 0.47 |
| 3.15 | 1.38 | 1.30 | 0.70 | 0.49 | 0.52 | 0.57 | 1.13 | 1.80 | 0.69 | 1.80 | 1.95 | 2.04 | 1.51 | 1.82 | 0.86 |
| 3.25 | 1.47 | 1.15 | 0.72 | 0.57 | 0.53 | 0.83 | 1.29 | 1.92 | 1.02 | 1.82 | 1.66 | 2.13 | 1.45 | 1.81 | 1.26 |
| 3.35 | 1.48 | 1.06 | 0.69 | 0.57 | 0.50 | 0.94 | 1.27 | 1.96 | 1.28 | 1.44 | 1.35 | 2.09 | 1.12 | 1.88 | 1.61 |
| 3.45 | 1.35 | 0.95 | 0.68 | 0.57 | 0.50 | 0.99 | 1.33 | 1.97 | 1.49 | 1.71 | 1.27 | 2.07 | 1.09 | 1.74 | 1.73 |
| 3.55 | 1.28 | 0.90 | 0.77 | 0.65 | 0.51 | 1.07 | 1.34 | 1.87 | 1.66 | 1.23 | 1.23 | 1.96 | 0.99 | 1.78 | 1.97 |
| 3.65 | 1.21 | 0.84 | 0.83 | 0.75 | 0.54 | 1.26 | 1.33 | 1.77 | 1.78 | 1.03 | 1.05 | 1.82 | 0.86 | 1.58 | 2.01 |
| 3.75 | 1.19 | 0.80 | 0.78 | 0.76 | 0.57 | 1.20 | 1.30 | 1.63 | 1.77 | 1.09 | 0.92 | 1.74 | 0.87 | 1.43 | 1.93 |
| 3.85 | 1.18 | 0.83 | 0.86 | 0.78 | 0.63 | 1.28 | 1.28 | 1.67 | 1.74 | 1.09 | 0.87 | 1.54 | 0.70 | 1.29 | 1.87 |
| 3.95 | 1.19 | 0.79 | 0.86 | 0.90 | 0.62 | 1.25 | 1.21 | 1.57 | 1.76 | 1.15 | 0.80 | 1.32 | 0.66 | 1.20 | 1.71 |
| 4.05 | 1.11 | 0.78 | 0.90 | 0.95 | 0.68 | 1.20 | 1.12 | 1.50 | 1.64 | 0.85 | 0.65 | 1.24 | 0.71 | 1.09 | 1.52 |
| 4.15 | 1.08 | 0.76 | 0.97 | 1.00 | 0.73 | 1.19 | 1.04 | 1.34 | 1.60 | 1.05 | 0.70 | 1.17 | 0.58 | 0.94 | 1.47 |
| 4.25 | 1.00 | 0.78 | 0.99 | 1.00 | 0.81 | 1.21 | 1.14 | 1.18 | 1.55 | 0.94 | 0.68 | 1.03 | 0.58 | 0.83 | 1.37 |
| 4.35 | 0.93 | 0.81 | 1.02 | 1.12 | 0.84 | 1.14 | 0.99 | 1.17 | 1.38 | 0.83 | 0.67 | 0.98 | 0.63 | 0.78 | 1.11 |
| 4.45 | 0.87 | 0.82 | 1.09 | 1.11 | 0.91 | 1.15 | 1.01 | 1.12 | 1.32 | 0.85 | 0.58 | 0.87 | 0.60 | 0.74 | 1.03 |
| 4.55 | 0.86 | 0.87 | 1.12 | 1.18 | 0.97 | 1.14 | 0.92 | 1.05 | 1.22 | 0.87 | 0.57 | 0.87 | 0.78 | 0.67 | 0.89 |
| 4.65 | 0.89 | 0.93 | 1.11 | 1.18 | 0.99 | 1.18 | 0.83 | 0.95 | 1.13 | 0.82 | 0.62 | 0.80 | 0.64 | 0.69 | 0.83 |
| 4.75 | 0.87 | 0.89 | 1.19 | 1.20 | 1.10 | 1.10 | 0.88 | 0.89 | 1.00 | 0.88 | 0.65 | 0.78 | 0.81 | 0.64 | 0.78 |
| 4.85 | 0.89 | 0.96 | 1.11 | 1.13 | 1.12 | 1.02 | 0.87 | 0.84 | 1.00 | 0.81 | 0.64 | 0.74 | 0.77 | 0.68 | 0.71 |
| 4.95 | 0.89 | 1.00 | 1.17 | 1.16 | 1.15 | 0.99 | 0.86 | 0.72 | 0.91 | 0.95 | 0.73 | 0.75 | 0.84 | 0.78 | 0.66 |
| 5.05 | 0.89 | 1.01 | 1.18 | 1.16 | 1.21 | 0.89 | 0.84 | 0.77 | 0.85 | 0.91 | 0.75 | 0.82 | 0.76 | 0.77 | 0.69 |
| 5.15 | 0.92 | 1.04 | 1.17 | 1.17 | 1.16 | 0.94 | 0.87 | 0.76 | 0.85 | 0.83 | 0.89 | 0.78 | 0.86 | 0.78 | 0.71 |
| 5.25 | 0.95 | 1.13 | 1.11 | 1.14 | 1.17 | 0.93 | 0.86 | 0.74 | 0.80 | 0.80 | 0.81 | 0.83 | 1.07 | 0.86 | 0.67 |
| 5.35 | 0.94 | 1.14 | 1.15 | 1.09 | 1.18 | 0.92 | 0.82 | 0.74 | 0.75 | 1.05 | 0.94 | 0.83 | 0.97 | 0.87 | 0.69 |
| 5.45 | 0.95 | 1.11 | 1.08 | 1.04 | 1.15 | 0.87 | 0.91 | 0.81 | 0.74 | 0.93 | 0.85 | 0.82 | 1.05 | 0.92 | 0.70 |
| 5.55 | 0.96 | 1.14 | 1.02 | 1.02 | 1.13 | 0.94 | 0.93 | 0.86 | 0.74 | 1.09 | 0.85 | 0.95 | 1.11 | 0.96 | 0.76 |
| 5.65 | 0.98 | 1.13 | 1.00 | 0.98 | 1.09 | 0.88 | 0.92 | 0.86 | 0.75 | 1.02 | 1.01 | 0.94 | 1.09 | 0.95 | 0.78 |
| 5.75 | 1.00 | 1.09 | 0.96 | 0.99 | 1.08 | 0.92 | 0.92 | 0.90 | 0.73 | 1.04 | 0.95 | 0.95 | 1.14 | 0.95 | 0.80 |
| 5.85 | 0.98 | 1.10 | 0.95 | 0.95 | 1.05 | 0.87 | 1.00 | 0.88 | 0.83 | 1.16 | 1.02 | 0.94 | 1.17 | 1.08 | 0.84 |
| 5.95 | 0.99 | 1.08 | 0.96 | 1.00 | 1.04 | 0.95 | 1.03 | 0.91 | 0.85 | 1.01 | 1.06 | 0.98 | 1.04 | 1.06 | 0.87 |

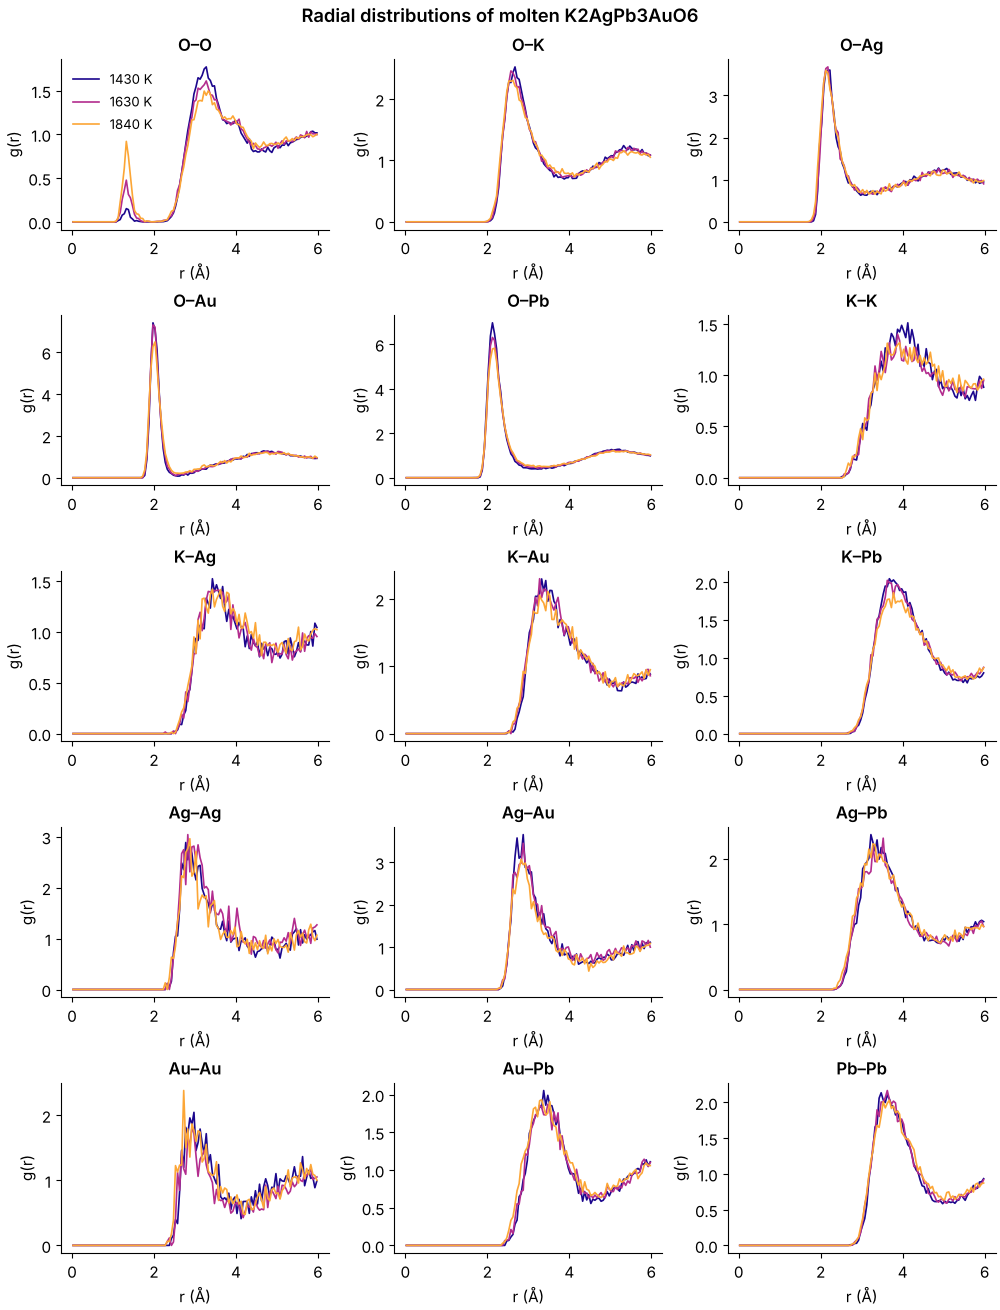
The radial distribution of each pair of elements in molten K2AgPb3AuO6, at 1430, 1630 and 1840 K.

The number of neighbours is the integral of 4πr²ρ g(r) out to the minimum after the first peak, on the finer steps. A peak under 0.8 doesn't count, and a pair is left out unless g(r), smoothed, then falls to under 1 and under 0.6 of the peak within the range gathered.

| T (K) | Pair | Peak (Å) | Height | Minimum (Å) | Of the second round the first | Of the first round the second |
| --- | --- | --- | --- | --- | --- | --- |
| 1430 | O–O | 3.28 | 1.8 | 4.55 | 7.48 | 7.48 |
| 1630 | O–O | 3.28 | 1.6 | 4.65 | 7.70 | 7.70 |
| 1840 | O–O | 3.33 | 1.5 | 4.55 | 6.84 | 6.84 |
| 1430 | O–K | 2.68 | 2.5 | 3.90 | 1.71 | 5.13 |
| 1630 | O–K | 2.58 | 2.5 | 3.90 | 1.69 | 5.07 |
| 1840 | O–K | 2.62 | 2.3 | 4.15 | 1.88 | 5.64 |
| 1430 | O–Ag | 2.23 | 3.6 | 3.10 | 0.48 | 2.86 |
| 1630 | O–Ag | 2.18 | 3.7 | 3.25 | 0.52 | 3.12 |
| 1840 | O–Ag | 2.12 | 3.6 | 3.20 | 0.49 | 2.96 |
| 1430 | O–Au | 1.98 | 7.4 | 2.60 | 0.35 | 2.07 |
| 1630 | O–Au | 1.98 | 7.3 | 2.55 | 0.35 | 2.09 |
| 1840 | O–Au | 2.02 | 6.5 | 2.65 | 0.34 | 2.03 |
| 1430 | O–Pb | 2.12 | 7.0 | 3.25 | 1.97 | 3.94 |
| 1630 | O–Pb | 2.12 | 6.3 | 3.30 | 1.95 | 3.91 |
| 1840 | O–Pb | 2.18 | 5.8 | 3.45 | 1.97 | 3.95 |
| 1430 | K–K | 3.98 | 1.5 | 5.65 | 4.44 | 4.44 |
| 1430 | K–Ag | 3.43 | 1.5 | 5.05 | 1.48 | 2.96 |
| 1630 | K–Ag | 3.58 | 1.4 | 5.40 | 1.78 | 3.57 |
| 1430 | K–Au | 3.33 | 2.3 | 5.25 | 2.09 | 4.17 |
| 1630 | K–Au | 3.28 | 2.3 | 5.20 | 2.03 | 4.06 |
| 1840 | K–Au | 3.48 | 2.1 | 5.30 | 2.00 | 4.00 |
| 1430 | K–Pb | 3.68 | 2.0 | 5.50 | 6.96 | 4.64 |
| 1630 | K–Pb | 3.62 | 2.0 | 5.45 | 6.71 | 4.48 |
| 1840 | K–Pb | 3.78 | 1.9 | 5.70 | 6.92 | 4.61 |
| 1430 | Ag–Ag | 2.78 | 2.9 | 4.55 | 1.48 | 1.48 |
| 1630 | Ag–Ag | 3.08 | 2.8 | 5.00 | 2.00 | 2.00 |
| 1840 | Ag–Ag | 2.88 | 3.0 | 4.80 | 1.55 | 1.55 |
| 1430 | Ag–Au | 2.88 | 3.6 | 4.50 | 1.43 | 1.43 |
| 1630 | Ag–Au | 2.88 | 3.4 | 4.40 | 1.39 | 1.39 |
| 1840 | Ag–Au | 2.83 | 3.1 | 4.60 | 1.28 | 1.28 |
| 1430 | Ag–Pb | 3.23 | 2.4 | 4.90 | 5.31 | 1.77 |
| 1630 | Ag–Pb | 3.53 | 2.3 | 5.10 | 5.57 | 1.86 |
| 1840 | Ag–Pb | 3.28 | 2.2 | 4.90 | 5.02 | 1.67 |
| 1430 | Au–Au | 2.98 | 2.0 | 4.15 | 0.83 | 0.83 |
| 1630 | Au–Au | 2.93 | 1.8 | 4.20 | 0.72 | 0.72 |
| 1840 | Au–Au | 2.73 | 2.4 | 4.20 | 0.83 | 0.83 |
| 1430 | Au–Pb | 3.38 | 2.1 | 4.55 | 3.72 | 1.24 |
| 1630 | Au–Pb | 3.28 | 1.9 | 4.60 | 3.74 | 1.25 |
| 1840 | Au–Pb | 3.33 | 1.9 | 4.80 | 4.09 | 1.36 |
| 1430 | Pb–Pb | 3.48 | 2.1 | 5.20 | 5.29 | 5.29 |
| 1630 | Pb–Pb | 3.62 | 2.2 | 5.05 | 5.02 | 5.02 |
| 1840 | Pb–Pb | 3.68 | 2.0 | 5.00 | 4.75 | 4.75 |

The same integral, out to about a covalent bond's length, shows bonds between elements that were given negative nominal charges, which those charges don't allow for. The crystal's are counted for as many atoms. All runs began from one melt, so any beyond the crystal's may have formed while that was made.

| T (K) | Pair | Within (Å) | Bonds in the box |
| --- | --- | --- | --- |
| crystal at rest | O–O | 1.70 | 0.0 |
| 1430 | O–O | 1.70 | 1.0 |
| 1630 | O–O | 1.70 | 3.6 |
| 1840 | O–O | 1.70 | 6.4 |

## Diffusion

The mean squared displacement of O, in Å²:

| Time (ps) | 1430 K | 1630 K | 1840 K |
| --- | --- | --- | --- |
| 0.1 | 0.48 | 0.61 | 0.78 |
| 0.2 | 0.82 | 1.07 | 1.43 |
| 0.3 | 1.16 | 1.53 | 2.07 |
| 0.4 | 1.46 | 1.96 | 2.67 |
| 0.7 | 2.25 | 3.12 | 4.37 |
| 1.2 | 3.34 | 4.84 | 6.98 |
| 1.9 | 4.68 | 7.02 | 10.41 |
| 3.1 | 6.69 | 10.48 | 15.93 |
| 5.0 | 9.53 | 15.92 | 24.31 |
| 7.5 | 13.20 | 23.14 | 35.18 |
| 10.0 | 16.72 | 30.44 | 46.68 |
| 12.5 | 20.06 | 37.40 | 57.68 |
| 15.0 | 23.51 | 44.76 | 69.43 |
| 17.5 | 26.79 | 52.05 | 81.58 |
| 20.0 | 30.48 | 58.71 | 94.21 |

The mean squared displacement of K, in Å²:

| Time (ps) | 1430 K | 1630 K | 1840 K |
| --- | --- | --- | --- |
| 0.1 | 0.61 | 0.71 | 0.83 |
| 0.2 | 1.22 | 1.47 | 1.79 |
| 0.3 | 1.59 | 1.97 | 2.48 |
| 0.4 | 1.92 | 2.42 | 3.11 |
| 0.7 | 2.80 | 3.69 | 4.92 |
| 1.2 | 4.09 | 5.61 | 7.83 |
| 1.9 | 5.80 | 8.20 | 11.69 |
| 3.1 | 8.68 | 12.56 | 18.31 |
| 5.0 | 13.15 | 19.48 | 28.46 |
| 7.5 | 19.27 | 29.15 | 41.60 |
| 10.0 | 25.44 | 38.75 | 54.18 |
| 12.5 | 31.79 | 49.70 | 66.26 |
| 15.0 | 36.97 | 60.24 | 77.32 |
| 17.5 | 44.69 | 68.22 | 88.76 |
| 20.0 | 49.42 | 76.27 | 101.37 |

The mean squared displacement of Ag, in Å²:

| Time (ps) | 1430 K | 1630 K | 1840 K |
| --- | --- | --- | --- |
| 0.1 | 0.27 | 0.30 | 0.34 |
| 0.2 | 0.76 | 0.86 | 0.99 |
| 0.3 | 1.21 | 1.40 | 1.64 |
| 0.4 | 1.60 | 1.88 | 2.25 |
| 0.7 | 2.50 | 3.08 | 3.87 |
| 1.2 | 3.72 | 4.81 | 6.40 |
| 1.9 | 5.36 | 7.15 | 9.83 |
| 3.1 | 8.05 | 10.94 | 15.69 |
| 5.0 | 12.11 | 17.19 | 25.10 |
| 7.5 | 17.77 | 24.72 | 38.02 |
| 10.0 | 23.18 | 31.63 | 52.01 |
| 12.5 | 29.33 | 38.74 | 66.37 |
| 15.0 | 34.82 | 45.17 | 80.63 |
| 17.5 | 40.04 | 52.97 | 96.25 |
| 20.0 | 45.32 | 59.83 | 114.28 |

The mean squared displacement of Au, in Å²:

| Time (ps) | 1430 K | 1630 K | 1840 K |
| --- | --- | --- | --- |
| 0.1 | 0.15 | 0.17 | 0.19 |
| 0.2 | 0.41 | 0.48 | 0.57 |
| 0.3 | 0.65 | 0.79 | 0.95 |
| 0.4 | 0.86 | 1.07 | 1.32 |
| 0.7 | 1.37 | 1.83 | 2.38 |
| 1.2 | 2.03 | 2.94 | 4.08 |
| 1.9 | 2.80 | 4.34 | 6.27 |
| 3.1 | 4.03 | 6.64 | 10.03 |
| 5.0 | 5.74 | 10.39 | 16.08 |
| 7.5 | 8.23 | 15.65 | 24.15 |
| 10.0 | 10.64 | 20.73 | 31.14 |
| 12.5 | 12.97 | 26.38 | 37.69 |
| 15.0 | 15.63 | 31.82 | 44.86 |
| 17.5 | 17.85 | 37.58 | 52.08 |
| 20.0 | 20.67 | 42.70 | 59.69 |

The mean squared displacement of Pb, in Å²:

| Time (ps) | 1430 K | 1630 K | 1840 K |
| --- | --- | --- | --- |
| 0.1 | 0.14 | 0.16 | 0.18 |
| 0.2 | 0.38 | 0.46 | 0.54 |
| 0.3 | 0.61 | 0.75 | 0.91 |
| 0.4 | 0.81 | 1.03 | 1.27 |
| 0.7 | 1.34 | 1.79 | 2.32 |
| 1.2 | 2.05 | 2.87 | 3.98 |
| 1.9 | 2.93 | 4.28 | 6.24 |
| 3.1 | 4.31 | 6.56 | 10.08 |
| 5.0 | 6.35 | 10.16 | 16.14 |
| 7.5 | 8.99 | 14.92 | 24.53 |
| 10.0 | 11.80 | 19.33 | 32.66 |
| 12.5 | 14.73 | 24.04 | 41.34 |
| 15.0 | 17.68 | 28.88 | 50.74 |
| 17.5 | 20.54 | 34.23 | 60.61 |
| 20.0 | 23.35 | 37.84 | 71.41 |

D is a sixth of the slope between a tenth and four tenths of the run, with an error from resampling the atoms. The table has it in 10⁻⁵ cm²/s, which is a tenth of an Å²/ps.

| Element | 1430 K | 1630 K | 1840 K |
| --- | --- | --- | --- |
| O | 2.31 ± 0.14 | 4.77 ± 0.23 | 7.74 ± 0.36 |
| K | 4.08 ± 0.36 | 6.43 ± 0.79 | 8.01 ± 0.66 |
| Ag | 3.71 ± 0.42 | 4.71 ± 0.64 | 9.82 ± 1.16 |
| Au | 1.64 ± 0.23 | 3.62 ± 0.40 | 4.77 ± 0.65 |
| Pb | 1.90 ± 0.15 | 3.13 ± 0.21 | 6.10 ± 0.44 |

No ionic conductivity is given for a run that isn't fluid, or in which 3% of the anions or more are bonded to one another.

## Ionic conductivity

If the ions moved independently with their nominal charges, σ would be Σ N q² D / (V kT), which is 16.02 S/cm when q is in e, D in Å²/ps, V in Å³ and kT in eV. At 1430 K that is 16.02 × (144 × 2² × 0.2305 + 48 × 1² × 0.4076 + 24 × 1² × 0.3710 + 24 × 3² × 0.1643 + 72 × 2² × 0.1904)/(7183 × 0.1232) = 4.55 S/cm. Ions that are bound in a complex move together and carry less. So the second value uses the growth of the squared total dipole, Σ q r, between 1 and 3 ps, in the place of 6 t Σ N q² D. Its error is from five blocks.

| T (K) | Independent (S/cm) | Dipole's growth over 6 t V (e²/Å ps) | Together (S/cm) |
| --- | --- | --- | --- |
| 1430 | 4.55 ± 0.20 | 1.72e-2 ± 3.87e-3 | 2.24 ± 0.50 |

## Viscosity

The viscosity is V/kT times the integral of a shear stress's correlation with itself. Five independent shear stresses were followed, each in two halves of the run, and the error is the standard error of those ten. The table has the integral in mPa s against its upper limit.

| Limit (ps) | 1430 K | 1630 K | 1840 K |
| --- | --- | --- | --- |
| 0.2 | 1.59 ± 0.12 | 1.28 ± 0.06 | 1.18 ± 0.07 |
| 0.4 | 2.10 ± 0.21 | 1.42 ± 0.12 | 1.45 ± 0.10 |
| 0.6 | 2.45 ± 0.29 | 1.64 ± 0.17 | 1.47 ± 0.11 |
| 0.8 | 2.77 ± 0.38 | 1.83 ± 0.20 | 1.47 ± 0.14 |
| 1.0 | 3.15 ± 0.45 | 1.94 ± 0.22 | 1.46 ± 0.19 |
| 1.2 | 3.41 ± 0.55 | 2.00 ± 0.25 | 1.47 ± 0.19 |
| 1.4 | 3.60 ± 0.60 | 2.13 ± 0.30 | 1.47 ± 0.19 |
| 1.6 | 3.78 ± 0.62 | 2.19 ± 0.31 | 1.42 ± 0.20 |
| 1.8 | 4.03 ± 0.64 | 2.22 ± 0.32 | 1.48 ± 0.19 |
| 2.0 | 4.05 ± 0.66 | 2.19 ± 0.33 | 1.49 ± 0.20 |
| 2.2 | 4.07 ± 0.67 | 2.24 ± 0.34 | 1.49 ± 0.22 |
| 2.4 | 4.17 ± 0.68 | 2.26 ± 0.35 | 1.51 ± 0.25 |
| 2.6 | 4.22 ± 0.72 | 2.22 ± 0.38 | 1.49 ± 0.27 |
| 2.8 | 4.29 ± 0.74 | 2.30 ± 0.42 | 1.48 ± 0.29 |
| 3.0 | 4.32 ± 0.78 | 2.33 ± 0.45 | 1.51 ± 0.28 |
| 3.2 | 4.38 ± 0.79 | 2.32 ± 0.49 | 1.54 ± 0.28 |
| 3.4 | 4.42 ± 0.82 | 2.28 ± 0.51 | 1.56 ± 0.28 |
| 3.6 | 4.45 ± 0.82 | 2.27 ± 0.49 | 1.56 ± 0.27 |
| 3.8 | 4.49 ± 0.84 | 2.19 ± 0.51 | 1.59 ± 0.28 |
| 4.0 | 4.65 ± 0.82 | 2.17 ± 0.52 | 1.60 ± 0.26 |

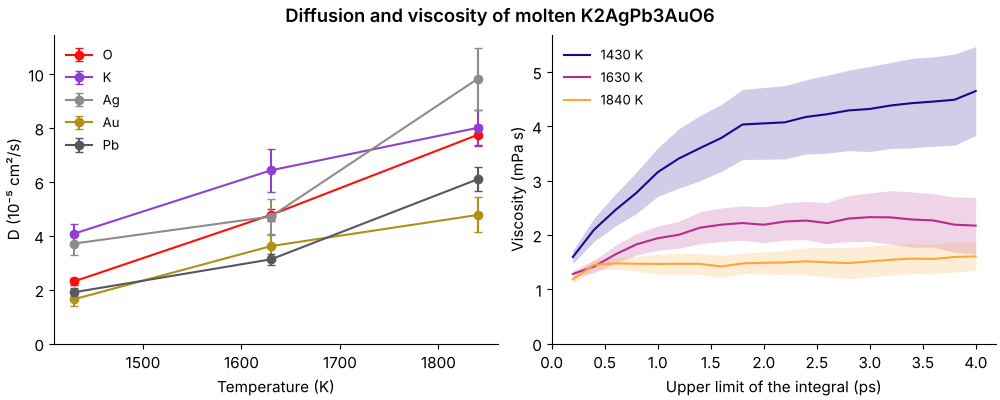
Each element's diffusion coefficient in molten K2AgPb3AuO6 against temperature (left), and the Green–Kubo integral of its shear stress with its standard error (right). Its noise grows with the limit, so a viscosity is read from the first stretch that rises by under 15%, if there is one, and leaves out any later drift.

Noise grows with the limit, so the value taken is the mean over the first stretch, from 0.6, 1, 1.4 or 2 ps to twice that, in which the integral rises by under 15%. Half that stretch's change is added to its error in quadrature. Failing such a stretch the last is used, and gives only a lower limit if the rise is larger than the error. At 1430 K it is 4.32 ± 0.82 mPa s, from 2 to 4 ps. At 1630 K it is 2.11 ± 0.31 mPa s, from 1 to 2 ps. At 1840 K it is 1.47 ± 0.15 mPa s, from 0.6 to 1.2 ps.
